# Powder patterns and thermal motion: SmMgScInF11, polymorph F1

DFT here is VASP in r²SCAN+rVV10.

The nominal charges in SmMgScInF11 are Sm +3, Mg +2, Sc +3, In +3 and F -1.

The phonons here are calculated in the learned interatomic potential that was used for the structure search.

A powder pattern is how a laboratory would recognise the phase. The lines' places follow from the cell by Bragg's law, λ = 2d sin θ, and their strengths from the structure factor F = Σ f·exp(−2π² g·U·g)·exp(2πi g·r), summed over the atoms. Here g is the reciprocal vector of length 1/d, r an atom's place, U its tensor of mean square displacements, and f its scattering strength. For X-rays f starts at the atomic number and falls with sin θ/λ, and for neutrons it's a fixed length, which doesn't grow with the atomic number. Both come from standard tables for neutral, natural atoms. The wavelength is set to λ = 1.5406 Å (copper Kα₁) throughout.

Polymorph F1's values are those of ordering F1-1 (C2/c, 60 atoms) alone. It stands for 100% of the weight at 300 K, which is its own and that of any other orderings that weren't calculated and are assigned to it. It is periodic, so disorder among the sites isn't included.

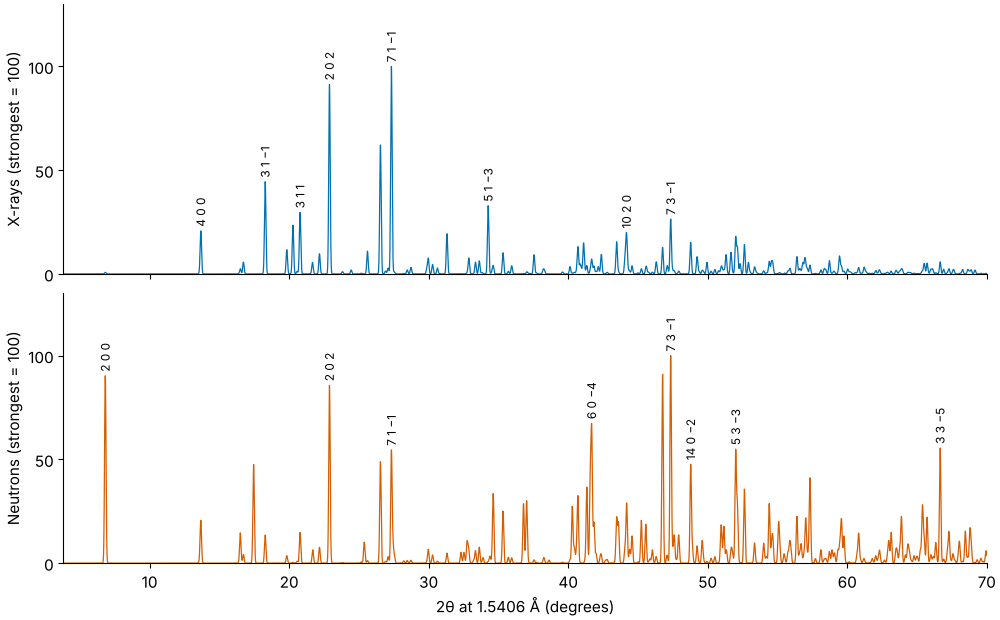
The calculated powder pattern of F1, for X-rays (top) and neutrons (bottom). Lines are given a full width of 0.12°, and some strong peaks are labelled, in the conventional cell of F1, by the reflection that adds the most at their top.

## Polymorph F1

DFT's static cell, in C2/c, has a = 26.459, b = 6.689 and c = 8.979 Å, with α = 90.0°, β = 103.4° and γ = 90.0°. The thermal strain comes from the learned potential's phonons in twelve strained cells. To first order it is the elastic compliance times Σ E·γ/V, where E is a mode's energy with its zero-point part, γ its Grüneisen tensor and V the volume. At 300 K that gives 0.57%, 0.34% and 0.24% along a, b and c. The cell then has a = 26.611, b = 6.711 and c = 9.000 Å, with α = 90.0°, β = 103.4° and γ = 90.0°, which is 1.1% larger in volume. The fractional coordinates are left as DFT's.

### Thermal motion

An atom of mass m has U = Σ E·e·e*/(m·ω²), averaged over the mesh's wave vectors and summed over the branches, where E is a mode's energy with its zero-point part and e the atom's part of its eigenvector. These come from the learned potential's harmonic phonons, on a mesh of 10×6×4. A finite mesh misses a little of the longest waves' motion. At 300 K the distinct sites have the following, in Å², with B = 8π²U for the mean.

| Element and Wyckoff letter | x | y | z | Least U | Middle | Greatest | Mean U | B |
| --- | --- | --- | --- | --- | --- | --- | --- | --- |
| F f | 0.1516 | 0.7023 | 0.3286 | 0.0059 | 0.0202 | 0.0221 | 0.0161 | 1.27 |
| F f | 0.0277 | 0.2696 | 0.3823 | 0.0070 | 0.0086 | 0.0166 | 0.0108 | 0.85 |
| F f | 0.3112 | 0.8659 | 0.9394 | 0.0057 | 0.0082 | 0.0145 | 0.0095 | 0.75 |
| F f | 0.1142 | 0.4162 | 0.0829 | 0.0061 | 0.0070 | 0.0214 | 0.0115 | 0.91 |
| F f | 0.2229 | 0.7011 | 0.7827 | 0.0057 | 0.0194 | 0.0217 | 0.0156 | 1.23 |
| F f | 0.2376 | 0.9356 | 0.4910 | 0.0067 | 0.0093 | 0.0175 | 0.0112 | 0.88 |
| F f | 0.3834 | 0.7330 | 0.1616 | 0.0067 | 0.0087 | 0.0316 | 0.0157 | 1.24 |
| F f | 0.0434 | 0.5748 | 0.1838 | 0.0054 | 0.0075 | 0.0208 | 0.0113 | 0.89 |
| F f | 0.0513 | 0.9628 | 0.1881 | 0.0055 | 0.0082 | 0.0173 | 0.0103 | 0.81 |
| F f | 0.3517 | 0.4496 | 0.9067 | 0.0057 | 0.0186 | 0.0246 | 0.0163 | 1.29 |
| F f | 0.4581 | 0.6907 | 0.5481 | 0.0058 | 0.0138 | 0.0318 | 0.0171 | 1.35 |
| Mg d | 0.2500 | 0.7500 | 0.0000 | 0.0055 | 0.0061 | 0.0113 | 0.0077 | 0.60 |
| Mg e | 0.0000 | 0.2177 | 0.7500 | 0.0052 | 0.0064 | 0.0072 | 0.0063 | 0.49 |
| Sc f | 0.0553 | 0.2713 | 0.1685 | 0.0046 | 0.0054 | 0.0061 | 0.0054 | 0.42 |
| In f | 0.3092 | 0.8046 | 0.4450 | 0.0050 | 0.0053 | 0.0054 | 0.0052 | 0.41 |
| Sm f | 0.3917 | 0.7400 | 0.9159 | 0.0047 | 0.0052 | 0.0059 | 0.0053 | 0.42 |

| T (K) | Mean U of F | Mean U of Mg | Mean U of Sc | Mean U of In | Mean U of Sm |
| --- | --- | --- | --- | --- | --- |
| 0 | 0.0042 | 0.0026 | 0.0016 | 0.0011 | 0.0010 |
| 100 | 0.0059 | 0.0034 | 0.0024 | 0.0020 | 0.0020 |
| 200 | 0.0093 | 0.0050 | 0.0038 | 0.0036 | 0.0036 |
| 300 | 0.0132 | 0.0070 | 0.0054 | 0.0052 | 0.0053 |
| 400 | 0.0172 | 0.0090 | 0.0070 | 0.0069 | 0.0070 |
| 600 | 0.0254 | 0.0131 | 0.0103 | 0.0103 | 0.0104 |
| 900 | 0.0378 | 0.0195 | 0.0154 | 0.0154 | 0.0156 |

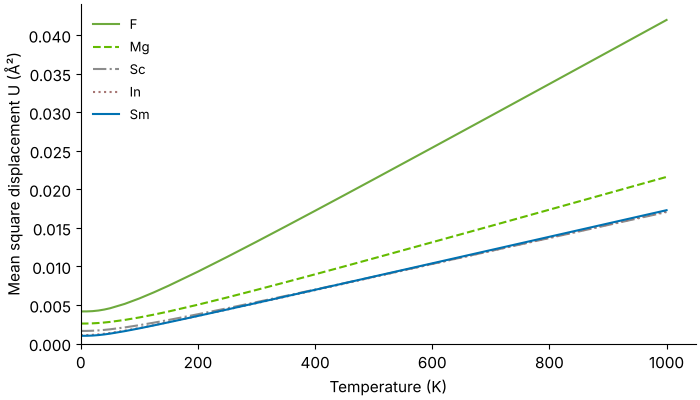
The harmonic mean square displacement along one direction in F1, averaged over directions and over each element's atoms. What remains at 0 K is zero-point motion.

### The strongest X-ray line, worked through

For 7 1 −1, d = 3.2608 Å, so 2θ = 27.33° and sin θ/λ = 0.1533 per Å. Each element's sum is over its atoms in the calculated cell of 60, and holds their phases and thermal factors.

| Element | f (electrons) | Sum, real part | Imaginary part |
| --- | --- | --- | --- |
| F | 7.51 | −1.506 | 0.000 |
| Mg | 9.43 | 3.909 | 0.000 |
| Sc | 16.54 | 3.847 | 0.000 |
| In | 42.40 | 3.662 | 0.000 |
| Sm | 53.92 | 3.513 | 0.000 |

Adding f times each sum gives |F| = 433.8 electrons. The line's strength is |F|² times the number of equivalent reflections, 4, times the Lorentz and polarisation factor (1 + cos²2θ)/(sin²θ·cos θ) = 33.0. Neutrons have the same form without the factor 1 + cos²2θ.

### Lines

From 2θ = 3.1° to 70°, 258 distinct reflections reach 1% of the strongest for X-rays or for neutrons. These are the 150 strongest. Reflections that overlap are listed apart.

| h k l | d (Å) | 2θ (°) | Equivalents | X-ray F (electrons) | X-ray strength (strongest = 100) | Neutron F (fm) | Neutron strength (strongest = 100) |
| --- | --- | --- | --- | --- | --- | --- | --- |
| 2 0 0 | 12.9420 | 6.82 | 2 | 13.1 | 0.8 | 36.3 | 90.5 |
| 4 0 0 | 6.4710 | 13.67 | 2 | 134.8 | 20.2 | 33.3 | 19.2 |
| 1 1 −1 | 5.3685 | 16.50 | 4 | 40.8 | 2.5 | 24.8 | 14.7 |
| 3 1 0 | 5.2972 | 16.72 | 4 | 62.3 | 5.7 | 13.4 | 4.2 |
| 1 1 1 | 5.0771 | 17.45 | 4 | 0.5 | 0.0 | 47.2 | 47.7 |
| 3 1 −1 | 4.8484 | 18.28 | 4 | 190.1 | 44.4 | 26.3 | 13.6 |
| 2 0 −2 | 4.4733 | 19.83 | 2 | 149.9 | 11.7 | 20.9 | 3.6 |
| 0 0 2 | 4.3770 | 20.27 | 2 | 217.7 | 23.5 | 6.6 | 0.3 |
| 3 1 1 | 4.2706 | 20.78 | 4 | 177.3 | 29.6 | 31.2 | 14.8 |
| 5 1 0 | 4.0990 | 21.66 | 4 | 67.5 | 3.9 | 4.1 | 0.2 |
| 4 0 −2 | 4.0930 | 21.70 | 2 | 65.3 | 1.8 | 29.9 | 6.2 |
| 5 1 −1 | 4.0056 | 22.17 | 4 | 108.6 | 9.7 | 23.9 | 7.7 |
| 2 0 2 | 3.8819 | 22.89 | 2 | 486.4 | 91.2 | 116.7 | 86.0 |
| 6 0 −2 | 3.5061 | 25.38 | 2 | 14.0 | 0.1 | 44.3 | 10.2 |
| 5 1 1 | 3.4751 | 25.61 | 4 | 134.2 | 11.0 | 11.0 | 1.2 |
| 0 2 0 | 3.3555 | 26.54 | 2 | 468.8 | 62.1 | 101.7 | 49.1 |
| 7 1 −1 | 3.2608 | 27.33 | 4 | 433.8 | 100.0 | 77.5 | 53.9 |
| 2 2 0 | 3.2481 | 27.44 | 4 | 0.2 | 0.0 | 29.8 | 7.9 |
| 4 2 0 | 2.9788 | 29.97 | 4 | 130.0 | 7.4 | 29.6 | 6.6 |
| 8 0 −2 | 2.9495 | 30.28 | 2 | 146.5 | 4.6 | 32.8 | 4.0 |
| 7 1 1 | 2.8545 | 31.31 | 4 | 220.8 | 19.4 | 26.4 | 4.9 |
| 6 0 2 | 2.7681 | 32.32 | 2 | 19.6 | 0.1 | 40.1 | 5.3 |
| 5 1 2 | 2.7503 | 32.53 | 4 | 12.4 | 0.1 | 28.2 | 5.2 |
| 4 2 1 | 2.7324 | 32.75 | 4 | 33.6 | 0.4 | 38.7 | 9.6 |
| 3 1 −3 | 2.7253 | 32.84 | 4 | 49.3 | 0.9 | 26.1 | 4.3 |
| 1 1 −3 | 2.7217 | 32.88 | 4 | 140.6 | 7.1 | 23.2 | 3.4 |
| 2 2 −2 | 2.6843 | 33.35 | 4 | 127.9 | 5.7 | 31.2 | 6.0 |
| 0 2 2 | 2.6630 | 33.63 | 4 | 136.4 | 6.3 | 35.7 | 7.8 |
| 5 1 −3 | 2.6150 | 34.26 | 4 | 317.1 | 32.9 | 10.7 | 0.7 |
| 10 0 0 | 2.5884 | 34.63 | 2 | 155.7 | 3.9 | 107.6 | 33.3 |
| 2 2 2 | 2.5386 | 35.33 | 4 | 182.8 | 10.2 | 67.3 | 25.2 |
| 10 0 −2 | 2.4962 | 35.95 | 2 | 163.8 | 3.9 | 31.1 | 2.6 |
| 6 2 1 | 2.4406 | 36.80 | 4 | 28.1 | 0.2 | 74.7 | 28.8 |
| 7 1 −3 | 2.4270 | 37.01 | 4 | 35.5 | 0.3 | 70.6 | 25.4 |
| 6 2 −2 | 2.4242 | 37.05 | 4 | 53.5 | 0.8 | 36.2 | 6.7 |
| 9 1 1 | 2.3933 | 37.55 | 4 | 186.2 | 9.3 | 18.0 | 1.6 |
| 2 0 −4 | 2.2452 | 40.13 | 2 | 175.4 | 3.5 | 26.8 | 1.6 |
| 4 0 −4 | 2.2367 | 40.29 | 2 | 54.8 | 0.3 | 80.1 | 14.0 |
| 2 2 −3 | 2.2364 | 40.29 | 4 | 16.2 | 0.1 | 55.4 | 13.4 |
| 1 3 0 | 2.2287 | 40.44 | 4 | 58.1 | 0.8 | 41.6 | 7.5 |
| 11 1 0 | 2.2206 | 40.60 | 4 | 70.7 | 1.1 | 36.3 | 5.7 |
| 8 2 −2 | 2.2153 | 40.70 | 4 | 240.7 | 13.0 | 86.1 | 31.8 |
| 9 1 −3 | 2.2073 | 40.85 | 4 | 141.3 | 4.4 | 4.8 | 0.1 |
| 5 1 3 | 2.1943 | 41.10 | 4 | 260.7 | 14.9 | 0.4 | 0.0 |
| 11 1 −2 | 2.1825 | 41.33 | 4 | 136.0 | 4.0 | 93.7 | 36.7 |
| 1 3 −1 | 2.1702 | 41.58 | 4 | 85.5 | 1.6 | 96.6 | 38.6 |
| 3 3 0 | 2.1654 | 41.68 | 4 | 149.3 | 4.7 | 57.3 | 13.5 |
| 6 0 −4 | 2.1649 | 41.69 | 2 | 123.7 | 1.6 | 151.8 | 47.4 |
| 12 0 0 | 2.1570 | 41.85 | 2 | 187.1 | 3.7 | 97.1 | 19.3 |
| 1 3 1 | 2.1496 | 42.00 | 4 | 73.9 | 1.1 | 33.2 | 4.5 |
| 12 0 −2 | 2.1419 | 42.15 | 2 | 184.5 | 3.5 | 3.4 | 0.0 |
| 3 3 −1 | 2.1312 | 42.38 | 4 | 206.3 | 8.7 | 23.1 | 2.1 |
| 2 0 4 | 2.0800 | 43.47 | 2 | 386.8 | 14.4 | 103.5 | 20.5 |
| 3 3 1 | 2.0741 | 43.60 | 4 | 69.5 | 0.9 | 68.2 | 17.7 |
| 5 3 0 | 2.0535 | 44.06 | 4 | 179.0 | 6.0 | 41.2 | 6.4 |
| 10 2 0 | 2.0495 | 44.15 | 4 | 238.0 | 10.6 | 1.0 | 0.0 |
| 11 1 1 | 2.0481 | 44.18 | 4 | 171.9 | 5.5 | 82.8 | 25.5 |
| 8 0 −4 | 2.0465 | 44.22 | 2 | 264.1 | 6.5 | 47.2 | 4.1 |
| 1 1 4 | 2.0384 | 44.41 | 4 | 70.9 | 0.9 | 42.2 | 6.6 |
| 10 0 2 | 2.0310 | 44.58 | 2 | 207.6 | 3.9 | 84.8 | 13.2 |
| 10 2 −2 | 2.0028 | 45.24 | 4 | 97.2 | 1.7 | 76.0 | 20.6 |
| 11 1 −3 | 1.9895 | 45.56 | 4 | 94.5 | 1.6 | 70.5 | 17.5 |
| 1 3 2 | 1.9702 | 46.03 | 4 | 70.8 | 0.8 | 43.1 | 6.4 |
| 5 3 1 | 1.9595 | 46.30 | 4 | 149.8 | 3.8 | 27.6 | 2.6 |
| 4 0 4 | 1.9410 | 46.76 | 2 | 395.6 | 12.8 | 232.8 | 91.3 |
| 5 3 −2 | 1.9286 | 47.08 | 4 | 120.1 | 2.3 | 32.5 | 3.5 |
| 7 3 −1 | 1.9185 | 47.34 | 4 | 406.7 | 26.3 | 174.1 | 100.0 |
| 13 1 0 | 1.9088 | 47.60 | 4 | 96.8 | 1.5 | 63.5 | 13.2 |
| 3 3 2 | 1.8974 | 47.90 | 4 | 62.6 | 0.6 | 53.4 | 9.2 |
| 9 1 −4 | 1.8961 | 47.94 | 4 | 75.4 | 0.9 | 40.4 | 5.3 |
| 2 2 −4 | 1.8660 | 48.76 | 4 | 153.5 | 3.5 | 20.6 | 1.3 |
| 14 0 −2 | 1.8654 | 48.78 | 2 | 399.1 | 11.8 | 171.5 | 46.1 |
| 4 2 −4 | 1.8611 | 48.90 | 4 | 11.3 | 0.0 | 46.6 | 6.8 |
| 14 0 0 | 1.8489 | 49.24 | 2 | 297.0 | 6.4 | 66.0 | 6.7 |
| 7 3 −2 | 1.8365 | 49.60 | 4 | 102.3 | 1.5 | 55.2 | 9.3 |
| 7 3 1 | 1.8247 | 49.94 | 4 | 198.0 | 5.5 | 15.6 | 0.7 |
| 6 0 4 | 1.7912 | 50.94 | 2 | 175.3 | 2.1 | 82.5 | 9.9 |
| 13 1 −3 | 1.7903 | 50.97 | 4 | 7.6 | 0.0 | 38.6 | 4.3 |
| 3 3 −3 | 1.7895 | 50.99 | 4 | 86.5 | 1.0 | 44.9 | 5.9 |
| 13 1 1 | 1.7842 | 51.15 | 4 | 120.7 | 1.9 | 78.1 | 17.7 |
| 9 1 3 | 1.7793 | 51.31 | 4 | 227.8 | 6.9 | 20.3 | 1.2 |
| 12 0 2 | 1.7781 | 51.34 | 2 | 203.5 | 2.7 | 60.9 | 5.3 |
| 2 2 4 | 1.7679 | 51.66 | 4 | 276.3 | 10.0 | 43.3 | 5.3 |
| 9 3 0 | 1.7657 | 51.73 | 4 | 92.2 | 1.1 | 36.2 | 3.7 |
| 5 3 −3 | 1.7572 | 52.00 | 4 | 365.8 | 17.2 | 136.9 | 52.8 |
| 1 3 3 | 1.7543 | 52.09 | 4 | 127.4 | 2.1 | 47.2 | 6.3 |
| 12 0 −4 | 1.7531 | 52.13 | 2 | 409.4 | 10.7 | 126.3 | 22.4 |
| 8 2 −4 | 1.7472 | 52.32 | 4 | 197.7 | 5.0 | 9.2 | 0.2 |
| 3 1 −5 | 1.7378 | 52.63 | 4 | 302.9 | 11.5 | 90.9 | 22.8 |
| 10 2 2 | 1.7375 | 52.63 | 4 | 148.7 | 2.8 | 68.8 | 13.1 |
| 5 1 −5 | 1.7289 | 52.92 | 4 | 211.3 | 5.5 | 6.0 | 0.1 |
| 1 1 −5 | 1.7158 | 53.35 | 4 | 159.7 | 3.1 | 59.6 | 9.6 |
| 12 2 −3 | 1.6965 | 54.01 | 4 | 109.4 | 1.4 | 52.3 | 7.3 |
| 9 3 1 | 1.6850 | 54.41 | 4 | 227.9 | 6.0 | 104.8 | 28.8 |
| 4 2 4 | 1.6801 | 54.58 | 4 | 175.3 | 3.5 | 56.1 | 8.2 |
| 0 4 0 | 1.6777 | 54.66 | 2 | 283.3 | 4.6 | 93.3 | 11.3 |
| 1 1 5 | 1.6663 | 55.07 | 4 | 34.6 | 0.1 | 83.8 | 18.0 |
| 2 4 0 | 1.6638 | 55.16 | 4 | 68.3 | 0.5 | 55.2 | 7.8 |
| 10 2 −4 | 1.6554 | 55.46 | 4 | 0.5 | 0.0 | 39.2 | 3.9 |
| 0 4 1 | 1.6478 | 55.74 | 4 | 104.1 | 1.2 | 43.3 | 4.7 |
| 8 0 4 | 1.6443 | 55.87 | 2 | 135.6 | 1.0 | 85.6 | 9.2 |
| 11 3 −1 | 1.6419 | 55.96 | 4 | 31.7 | 0.1 | 48.8 | 6.0 |
| 14 2 −2 | 1.6304 | 56.39 | 4 | 276.1 | 8.2 | 94.7 | 22.2 |
| 2 4 1 | 1.6257 | 56.57 | 4 | 123.1 | 1.6 | 37.9 | 3.5 |
| 13 1 2 | 1.6224 | 56.69 | 4 | 69.7 | 0.5 | 54.8 | 7.4 |
| 14 2 0 | 1.6193 | 56.81 | 4 | 212.0 | 4.7 | 8.1 | 0.2 |
| 15 1 −3 | 1.6152 | 56.97 | 4 | 226.7 | 5.4 | 12.2 | 0.4 |
| 4 4 −1 | 1.6138 | 57.02 | 4 | 158.4 | 2.6 | 92.3 | 20.7 |
| 5 3 3 | 1.6110 | 57.13 | 4 | 156.1 | 2.5 | 38.9 | 3.7 |
| 14 0 −4 | 1.6083 | 57.24 | 2 | 18.3 | 0.0 | 61.1 | 4.5 |
| 11 3 −2 | 1.6063 | 57.31 | 4 | 122.8 | 1.6 | 60.7 | 8.9 |
| 11 1 3 | 1.6057 | 57.33 | 4 | 164.9 | 2.8 | 115.5 | 32.2 |
| 3 3 −4 | 1.5862 | 58.11 | 4 | 139.2 | 1.9 | 52.1 | 6.4 |
| 12 2 2 | 1.5712 | 58.72 | 4 | 223.5 | 4.9 | 1.4 | 0.0 |
| 0 4 2 | 1.5666 | 58.90 | 4 | 49.2 | 0.2 | 52.4 | 6.4 |
| 9 3 2 | 1.5621 | 59.09 | 4 | 66.4 | 0.4 | 43.2 | 4.3 |
| 14 2 −3 | 1.5565 | 59.33 | 4 | 64.8 | 0.4 | 51.7 | 6.1 |
| 12 2 −4 | 1.5538 | 59.44 | 4 | 291.6 | 8.1 | 47.9 | 5.2 |
| 4 4 −2 | 1.5524 | 59.50 | 4 | 13.3 | 0.0 | 42.3 | 4.1 |
| 11 3 1 | 1.5504 | 59.58 | 4 | 184.9 | 3.2 | 85.6 | 16.7 |
| 1 3 4 | 1.5462 | 59.76 | 4 | 119.7 | 1.3 | 75.7 | 13.0 |
| 11 3 −3 | 1.5245 | 60.70 | 4 | 74.6 | 0.5 | 42.3 | 4.0 |
| 17 1 −1 | 1.5218 | 60.82 | 4 | 184.9 | 3.1 | 80.2 | 14.2 |
| 8 2 4 | 1.4766 | 62.89 | 4 | 91.2 | 0.7 | 42.0 | 3.7 |
| 16 0 −4 | 1.4748 | 62.98 | 2 | 18.2 | 0.0 | 97.2 | 9.9 |
| 18 0 −2 | 1.4711 | 63.15 | 2 | 121.2 | 0.6 | 112.0 | 13.1 |
| 2 4 −3 | 1.4643 | 63.48 | 4 | 58.3 | 0.3 | 50.0 | 5.2 |
| 13 1 −5 | 1.4625 | 63.57 | 4 | 66.5 | 0.4 | 51.0 | 5.4 |
| 0 0 6 | 1.4590 | 63.74 | 2 | 155.8 | 1.0 | 58.2 | 3.5 |
| 15 1 2 | 1.4561 | 63.88 | 4 | 109.5 | 1.0 | 94.7 | 18.4 |
| 14 2 −4 | 1.4503 | 64.16 | 4 | 25.1 | 0.1 | 44.2 | 4.0 |
| 11 3 2 | 1.4469 | 64.34 | 4 | 98.4 | 0.8 | 64.8 | 8.5 |
| 7 1 −6 | 1.4448 | 64.44 | 4 | 77.8 | 0.5 | 52.1 | 5.5 |
| 18 0 0 | 1.4380 | 64.78 | 2 | 100.9 | 0.4 | 60.0 | 3.6 |
| 13 3 −3 | 1.4291 | 65.23 | 4 | 44.0 | 0.2 | 44.3 | 3.9 |
| 13 3 1 | 1.4260 | 65.39 | 4 | 121.5 | 1.1 | 115.3 | 26.4 |
| 7 1 5 | 1.4238 | 65.50 | 4 | 142.4 | 1.6 | 69.7 | 9.6 |
| 9 3 3 | 1.4235 | 65.52 | 4 | 215.2 | 3.5 | 36.1 | 2.6 |
| 10 0 −6 | 1.4197 | 65.72 | 2 | 362.4 | 5.0 | 150.2 | 22.2 |
| 16 0 2 | 1.4144 | 65.99 | 2 | 227.2 | 1.9 | 60.1 | 3.5 |
| 10 4 0 | 1.4079 | 66.34 | 4 | 85.3 | 0.5 | 71.2 | 9.9 |
| 3 3 −5 | 1.4020 | 66.66 | 4 | 280.4 | 5.8 | 169.9 | 55.7 |
| 10 4 −2 | 1.3925 | 67.17 | 4 | 88.1 | 0.6 | 50.9 | 5.0 |
| 1 3 −5 | 1.3903 | 67.29 | 4 | 180.2 | 2.4 | 86.2 | 14.2 |
| 4 4 3 | 1.3852 | 67.57 | 4 | 123.2 | 1.1 | 48.1 | 4.4 |
| 7 3 −5 | 1.3768 | 68.04 | 4 | 45.7 | 0.1 | 72.0 | 9.7 |
| 4 2 −6 | 1.3693 | 68.46 | 4 | 5.0 | 0.0 | 91.1 | 15.5 |
| 1 3 5 | 1.3636 | 68.79 | 4 | 32.8 | 0.1 | 78.9 | 11.5 |
| 7 3 4 | 1.3620 | 68.89 | 4 | 149.4 | 1.5 | 56.3 | 5.9 |
| 2 4 −4 | 1.3440 | 69.94 | 4 | 68.6 | 0.3 | 56.1 | 5.7 |

## Limits

As a test, six supercells were drawn from the harmonic phonons' own distribution of displacements, with zero-point motion. This is the rms force that the harmonic constants miss in them, as a share of the whole, at the first of 100, 300 and 600 K where it passes 40%. The test's supercell is smaller than the phonons', and has harmonic constants of its own. A large share need not shift an element's mean frequency much.

| T (K) | All atoms of F1 | F | Mg | Sc | In | Sm |
| --- | --- | --- | --- | --- | --- | --- |
| 600 | 37% | 36% | 46% | 32% | 38% | 35% |

Texture, absorption, anomalous scattering and diffuse scattering are left out. Each ordering is periodic, so lines that come only from its order would be weaker, broader or absent in a disordered sample. Neutrons are strongly absorbed by natural In and Sm, and that absorption is left out. For Mg in F1 46% of the rms force isn't harmonic at 600 K, so that element's motion is rough from there. No separate long-range electric term is added to the phonons, so the splitting of longitudinal from transverse optical modes is missing at Γ and rough near it.
